# Absorption with the atoms in motion: K3Na7Li8Si6O3F36, polymorph F1

The nominal charges in K3Na7Li8Si6O3F36 are K +1, Na +1, Li +1, Si +4, O -2 and F -1.

## Absorption with the atoms in motion, of K3Na7Li8Si6O3F36 in polymorph F1

Structure: F1-1 (P1), 63 atoms, which stands for 87% of the polymorph's weight at 300 K; these results are for that ordering alone

Displacing a supercell's atoms lets light drive transitions that the static crystal forbids, by momentum or by symmetry, and it shifts and smears the allowed ones. So the independent-particle spectrum of the main supercell of 126 atoms, from the calculation of the gap against temperature, is compared at rest and as displaced for 300 K. Each is VASP's, in r²SCAN+rVV10 at the held density, on a 3×2×2 mesh of 6 distinct wave vectors, with Gaussians of 0.1 eV. It is used up to 10.72 eV, within which the empty bands cover every transition. The density comes from one wave vector and the mesh need not have the crystal's symmetry, so directions that should be alike can differ a little.

### At rest

The least gap on the mesh is 6.7242 eV. VASP printed these diagonal components:

```
  frequency dependent IMAGINARY DIELECTRIC FUNCTION (independent particle, no local field effects) density-density
     E(ev)      X         Y         Z
    5.500000    0.000000    0.000000    0.000000
    5.600000    0.000000    0.000000    0.000000
    5.700000    0.000000    0.000000    0.000000
    5.800000    0.000000    0.000000    0.000000
    5.900000    0.000000    0.000000    0.000000
    6.000000    0.000000    0.000000    0.000000
    6.100000    0.000000    0.000000    0.000000
    6.200000    0.000000    0.000000    0.000000
    6.300000    0.000000    0.000000    0.000000
    6.400000    0.000000    0.000000    0.000000
    6.500000    0.000015    0.000007    0.000030
    6.600000    0.000531    0.000233    0.001040
    6.700000    0.003700    0.001579    0.006215
    6.800000    0.012013    0.006959    0.011685
    6.900000    0.021152    0.026677    0.015880
    7.000000    0.016936    0.040636    0.024252
    7.100000    0.015575    0.027083    0.035463
    7.200000    0.014248    0.022866    0.034636
    7.300000    0.013267    0.015204    0.034593
    7.400000    0.032334    0.024638    0.036088
    7.500000    0.038885    0.030689    0.032232
    7.600000    0.025803    0.016513    0.039876
    7.700000    0.028515    0.014738    0.037001
    7.800000    0.034401    0.027562    0.032211
    7.900000    0.058076    0.050928    0.053138
    8.000000    0.096918    0.065282    0.070882
    8.100000    0.104308    0.071679    0.099201
    8.200000    0.109590    0.106446    0.144641
    8.300000    0.156032    0.131298    0.163024
    8.400000    0.158580    0.190886    0.194944
    8.500000    0.202617    0.233516    0.208718
    8.600000    0.272537    0.225751    0.246089
    8.700000    0.279958    0.252295    0.266739
    8.800000    0.362062    0.306833    0.288175
    8.900000    0.416130    0.362042    0.359032
    9.000000    0.367991    0.395907    0.379400
    9.100000    0.344974    0.367740    0.442817
    9.200000    0.355517    0.369139    0.444710
    9.300000    0.408566    0.430653    0.436336
    9.400000    0.452832    0.435473    0.452236
    9.500000    0.438388    0.422272    0.435898
    9.600000    0.398286    0.445218    0.439841
    9.700000    0.452160    0.444719    0.472387
    9.800000    0.477371    0.443101    0.498648
    9.900000    0.443799    0.444497    0.482101
   10.000000    0.445297    0.489295    0.529115
   10.100000    0.476126    0.552306    0.550278
   10.200000    0.505605    0.602581    0.534151
   10.300000    0.539181    0.566972    0.544808
   10.400000    0.547300    0.560085    0.580678
   10.500000    0.557756    0.570756    0.597670
   10.600000    0.611919    0.591671    0.649524
   10.700000    0.651670    0.594110    0.671528
```

### At 300 K, pattern 1, forward

The least gap on the mesh is 6.3113 eV. VASP printed these diagonal components:

```
  frequency dependent IMAGINARY DIELECTRIC FUNCTION (independent particle, no local field effects) density-density
     E(ev)      X         Y         Z
    5.500000    0.000000    0.000000    0.000000
    5.600000    0.000000    0.000000    0.000000
    5.700000    0.000000    0.000000    0.000000
    5.800000    0.000000    0.000000    0.000000
    5.900000    0.000000    0.000000    0.000000
    6.000000    0.000000    0.000000    0.000000
    6.100000    0.000003    0.000002    0.000019
    6.200000    0.000083    0.000069    0.000567
    6.300000    0.000561    0.001059    0.002996
    6.400000    0.003376    0.005773    0.003910
    6.500000    0.012888    0.009771    0.003277
    6.600000    0.015575    0.007103    0.002925
    6.700000    0.016280    0.007009    0.004950
    6.800000    0.021497    0.011815    0.015358
    6.900000    0.019143    0.018578    0.025994
    7.000000    0.024060    0.026367    0.032821
    7.100000    0.028037    0.024127    0.031594
    7.200000    0.017723    0.022418    0.024042
    7.300000    0.017688    0.031393    0.023254
    7.400000    0.020296    0.039784    0.031421
    7.500000    0.028484    0.033827    0.049764
    7.600000    0.046902    0.037258    0.079239
    7.700000    0.044601    0.045919    0.081343
    7.800000    0.060751    0.064241    0.094123
    7.900000    0.099941    0.098448    0.111102
    8.000000    0.135424    0.118707    0.116516
    8.100000    0.177183    0.149319    0.149669
    8.200000    0.212553    0.194690    0.163272
    8.300000    0.211904    0.210434    0.191326
    8.400000    0.227516    0.219977    0.242221
    8.500000    0.262230    0.254814    0.257378
    8.600000    0.290230    0.265121    0.281105
    8.700000    0.329135    0.299650    0.322761
    8.800000    0.353285    0.323207    0.358215
    8.900000    0.346876    0.356573    0.393934
    9.000000    0.358245    0.400402    0.378830
    9.100000    0.382555    0.401508    0.393585
    9.200000    0.399508    0.388776    0.417177
    9.300000    0.405273    0.414369    0.457748
    9.400000    0.425222    0.429123    0.509867
    9.500000    0.442385    0.412650    0.495493
    9.600000    0.456500    0.446662    0.488977
    9.700000    0.474344    0.492131    0.481312
    9.800000    0.496066    0.508413    0.514029
    9.900000    0.494637    0.518586    0.562644
   10.000000    0.509059    0.532077    0.582379
   10.100000    0.541858    0.545409    0.580476
   10.200000    0.566841    0.567014    0.588437
   10.300000    0.602990    0.579884    0.605307
   10.400000    0.622371    0.592792    0.612428
   10.500000    0.635475    0.633858    0.635882
   10.600000    0.635484    0.651824    0.644996
   10.700000    0.643564    0.646055    0.653408
```

### At 300 K, pattern 1, reversed

The least gap on the mesh is 6.4492 eV. VASP printed these diagonal components:

```
  frequency dependent IMAGINARY DIELECTRIC FUNCTION (independent particle, no local field effects) density-density
     E(ev)      X         Y         Z
    5.500000    0.000000    0.000000    0.000000
    5.600000    0.000000    0.000000    0.000000
    5.700000    0.000000    0.000000    0.000000
    5.800000    0.000000    0.000000    0.000000
    5.900000    0.000000    0.000000    0.000000
    6.000000    0.000000    0.000000    0.000000
    6.100000    0.000000    0.000000    0.000000
    6.200000    0.000005    0.000001    0.000005
    6.300000    0.000279    0.000076    0.000278
    6.400000    0.003143    0.001419    0.002972
    6.500000    0.009556    0.007058    0.007936
    6.600000    0.009655    0.010944    0.010169
    6.700000    0.006453    0.013993    0.018218
    6.800000    0.009787    0.021662    0.028402
    6.900000    0.017314    0.021929    0.041457
    7.000000    0.022139    0.022005    0.041851
    7.100000    0.028196    0.024322    0.040141
    7.200000    0.030417    0.037296    0.047038
    7.300000    0.031405    0.052975    0.056028
    7.400000    0.036301    0.049700    0.052518
    7.500000    0.048208    0.050431    0.069102
    7.600000    0.076575    0.054671    0.083143
    7.700000    0.093552    0.064218    0.100618
    7.800000    0.099610    0.078986    0.122421
    7.900000    0.103566    0.118407    0.132950
    8.000000    0.097787    0.141615    0.133419
    8.100000    0.112511    0.150920    0.155630
    8.200000    0.152666    0.160536    0.187593
    8.300000    0.193019    0.159463    0.211838
    8.400000    0.245865    0.211015    0.208723
    8.500000    0.332766    0.277232    0.241051
    8.600000    0.356231    0.324173    0.291994
    8.700000    0.339646    0.341962    0.293215
    8.800000    0.347728    0.350834    0.309869
    8.900000    0.360042    0.377492    0.351499
    9.000000    0.376007    0.394091    0.408532
    9.100000    0.391852    0.359491    0.416183
    9.200000    0.403591    0.362623    0.410582
    9.300000    0.420708    0.416426    0.429872
    9.400000    0.438001    0.454028    0.462639
    9.500000    0.461595    0.483763    0.460999
    9.600000    0.458843    0.477156    0.461561
    9.700000    0.471277    0.482186    0.496135
    9.800000    0.482310    0.496420    0.508064
    9.900000    0.498958    0.520356    0.533531
   10.000000    0.550248    0.571571    0.575792
   10.100000    0.605156    0.589306    0.615019
   10.200000    0.619362    0.616660    0.658793
   10.300000    0.624214    0.652258    0.660692
   10.400000    0.658624    0.671007    0.649345
   10.500000    0.699320    0.657179    0.647091
   10.600000    0.729436    0.639297    0.642590
   10.700000    0.755617    0.667103    0.689294
```

### At 300 K, pattern 2, forward

The least gap on the mesh is 6.4703 eV. VASP printed these diagonal components:

```
  frequency dependent IMAGINARY DIELECTRIC FUNCTION (independent particle, no local field effects) density-density
     E(ev)      X         Y         Z
    5.500000    0.000000    0.000000    0.000000
    5.600000    0.000000    0.000000    0.000000
    5.700000    0.000000    0.000000    0.000000
    5.800000    0.000000    0.000000    0.000000
    5.900000    0.000000    0.000000    0.000000
    6.000000    0.000000    0.000000    0.000000
    6.100000    0.000000    0.000000    0.000000
    6.200000    0.000001    0.000003    0.000002
    6.300000    0.000060    0.000257    0.000136
    6.400000    0.000738    0.003487    0.001742
    6.500000    0.001689    0.009983    0.004308
    6.600000    0.002304    0.009120    0.003662
    6.700000    0.008657    0.012740    0.006067
    6.800000    0.015346    0.020956    0.010998
    6.900000    0.013270    0.020631    0.016792
    7.000000    0.013219    0.024275    0.021312
    7.100000    0.012199    0.026083    0.031895
    7.200000    0.012383    0.022596    0.042882
    7.300000    0.019688    0.025676    0.045003
    7.400000    0.024781    0.029259    0.044387
    7.500000    0.033906    0.034326    0.055078
    7.600000    0.045497    0.042267    0.059096
    7.700000    0.049384    0.065906    0.069261
    7.800000    0.086345    0.103801    0.098948
    7.900000    0.113571    0.116535    0.122043
    8.000000    0.113029    0.137898    0.153629
    8.100000    0.127861    0.161174    0.182586
    8.200000    0.159657    0.191340    0.209595
    8.300000    0.205051    0.225840    0.211185
    8.400000    0.252389    0.252984    0.223796
    8.500000    0.316464    0.282419    0.259867
    8.600000    0.339253    0.295294    0.318337
    8.700000    0.349463    0.313301    0.343426
    8.800000    0.359338    0.358951    0.353349
    8.900000    0.387866    0.373755    0.395640
    9.000000    0.398090    0.369860    0.454626
    9.100000    0.409977    0.385670    0.442656
    9.200000    0.444109    0.408229    0.422232
    9.300000    0.481711    0.440147    0.436258
    9.400000    0.482983    0.437939    0.414617
    9.500000    0.488666    0.431339    0.424036
    9.600000    0.516481    0.471345    0.465998
    9.700000    0.522658    0.490381    0.495490
    9.800000    0.521474    0.511829    0.529582
    9.900000    0.530865    0.531148    0.526145
   10.000000    0.557279    0.540705    0.540611
   10.100000    0.562079    0.539089    0.571601
   10.200000    0.611573    0.565515    0.604522
   10.300000    0.647941    0.602466    0.595813
   10.400000    0.674724    0.622976    0.629125
   10.500000    0.703860    0.655667    0.682677
   10.600000    0.735009    0.679509    0.688932
   10.700000    0.757015    0.679443    0.709379
```

### At 300 K, pattern 2, reversed

The least gap on the mesh is 6.1527 eV. VASP printed these diagonal components:

```
  frequency dependent IMAGINARY DIELECTRIC FUNCTION (independent particle, no local field effects) density-density
     E(ev)      X         Y         Z
    5.500000    0.000000    0.000000    0.000000
    5.600000    0.000000    0.000000    0.000000
    5.700000    0.000000    0.000000    0.000000
    5.800000    0.000000    0.000000    0.000000
    5.900000    0.000003    0.000003    0.000006
    6.000000    0.000210    0.000159    0.000345
    6.100000    0.002143    0.001595    0.003466
    6.200000    0.004883    0.003398    0.007021
    6.300000    0.003855    0.007245    0.005870
    6.400000    0.004217    0.025685    0.010836
    6.500000    0.010322    0.028697    0.015822
    6.600000    0.019536    0.022256    0.017489
    6.700000    0.018805    0.021402    0.022488
    6.800000    0.026861    0.014101    0.021063
    6.900000    0.027736    0.017894    0.024950
    7.000000    0.030724    0.028177    0.043071
    7.100000    0.039877    0.026095    0.050329
    7.200000    0.035883    0.032243    0.048238
    7.300000    0.030806    0.032224    0.046696
    7.400000    0.045591    0.031315    0.059388
    7.500000    0.054836    0.039177    0.072021
    7.600000    0.060651    0.050102    0.073078
    7.700000    0.088484    0.076205    0.080205
    7.800000    0.102980    0.090084    0.076049
    7.900000    0.126914    0.106290    0.078852
    8.000000    0.146040    0.117634    0.117614
    8.100000    0.141503    0.131562    0.176550
    8.200000    0.163849    0.146459    0.211145
    8.300000    0.200845    0.162438    0.205114
    8.400000    0.230361    0.184762    0.194445
    8.500000    0.262177    0.226270    0.219000
    8.600000    0.273619    0.282514    0.282421
    8.700000    0.313988    0.339973    0.344232
    8.800000    0.357881    0.356914    0.374304
    8.900000    0.359471    0.379955    0.384752
    9.000000    0.346898    0.374177    0.376176
    9.100000    0.344832    0.392207    0.423949
    9.200000    0.385400    0.421997    0.471212
    9.300000    0.405626    0.439243    0.470803
    9.400000    0.401731    0.446249    0.463969
    9.500000    0.425748    0.456567    0.493317
    9.600000    0.465244    0.438474    0.505634
    9.700000    0.475100    0.429910    0.516882
    9.800000    0.471302    0.488413    0.552189
    9.900000    0.480521    0.536860    0.556949
   10.000000    0.517757    0.552947    0.566771
   10.100000    0.521742    0.552125    0.612096
   10.200000    0.570473    0.566198    0.614293
   10.300000    0.615248    0.569826    0.606452
   10.400000    0.630531    0.601503    0.652929
   10.500000    0.633585    0.620542    0.675860
   10.600000    0.642986    0.610595    0.642746
   10.700000    0.656965    0.625943    0.649405
```

### The onset and the weight

VASP's data file has the same curves more finely. Averaged over the three directions, over steps of 0.02 eV, and over each pair of arrangements, they are:

```
E (eV), at rest, pattern 1, pattern 2
5.98 0.0000 0.0000 0.0001
6.00 0.0000 0.0000 0.0001
6.02 0.0000 0.0000 0.0002
6.04 0.0000 0.0000 0.0004
6.06 0.0000 0.0000 0.0006
6.08 0.0000 0.0000 0.0009
6.10 0.0000 0.0000 0.0012
6.12 0.0000 0.0000 0.0016
6.14 0.0000 0.0000 0.0019
6.16 0.0000 0.0000 0.0022
6.18 0.0000 0.0001 0.0024
6.20 0.0000 0.0001 0.0025
6.22 0.0000 0.0002 0.0026
6.24 0.0000 0.0003 0.0025
6.26 0.0000 0.0004 0.0025
6.28 0.0000 0.0006 0.0026
6.30 0.0000 0.0009 0.0029
6.32 0.0000 0.0012 0.0035
6.34 0.0000 0.0016 0.0043
6.36 0.0000 0.0021 0.0053
6.38 0.0000 0.0027 0.0065
6.40 0.0000 0.0034 0.0078
6.42 0.0000 0.0043 0.0090
6.44 0.0000 0.0054 0.0100
6.46 0.0000 0.0064 0.0109
6.48 0.0000 0.0075 0.0114
6.50 0.0000 0.0084 0.0118
6.52 0.0000 0.0091 0.0120
6.54 0.0001 0.0095 0.0120
6.56 0.0002 0.0096 0.0121
6.58 0.0003 0.0096 0.0122
6.60 0.0006 0.0094 0.0124
6.62 0.0010 0.0093 0.0127
6.64 0.0015 0.0093 0.0131
6.66 0.0021 0.0096 0.0137
6.68 0.0029 0.0102 0.0143
6.70 0.0038 0.0112 0.0150
6.72 0.0049 0.0124 0.0158
6.74 0.0060 0.0137 0.0165
6.76 0.0072 0.0151 0.0171
6.78 0.0086 0.0166 0.0177
6.80 0.0102 0.0181 0.0182
6.82 0.0120 0.0195 0.0186
6.84 0.0141 0.0208 0.0189
6.86 0.0164 0.0221 0.0192
6.88 0.0188 0.0231 0.0196
6.90 0.0212 0.0241 0.0202
6.92 0.0235 0.0249 0.0211
6.94 0.0254 0.0257 0.0223
6.96 0.0267 0.0265 0.0237
6.98 0.0273 0.0273 0.0253
7.00 0.0272 0.0282 0.0268
7.02 0.0268 0.0290 0.0281
7.04 0.0263 0.0295 0.0292
7.06 0.0259 0.0298 0.0301
7.08 0.0258 0.0297 0.0307
7.10 0.0260 0.0294 0.0311
7.12 0.0264 0.0290 0.0314
7.14 0.0265 0.0287 0.0316
7.16 0.0261 0.0287 0.0318
7.18 0.0252 0.0291 0.0321
7.20 0.0239 0.0298 0.0324
7.22 0.0224 0.0309 0.0326
7.24 0.0210 0.0321 0.0329
7.26 0.0203 0.0333 0.0330
7.28 0.0202 0.0344 0.0332
7.30 0.0211 0.0355 0.0334
7.32 0.0226 0.0363 0.0337
7.34 0.0246 0.0369 0.0344
7.36 0.0267 0.0374 0.0355
7.38 0.0290 0.0379 0.0372
7.40 0.0310 0.0383 0.0391
7.42 0.0327 0.0390 0.0413
7.44 0.0340 0.0402 0.0434
7.46 0.0346 0.0418 0.0454
7.48 0.0346 0.0439 0.0469
7.50 0.0339 0.0467 0.0482
7.52 0.0327 0.0498 0.0493
7.54 0.0312 0.0532 0.0504
7.56 0.0297 0.0567 0.0516
7.58 0.0283 0.0600 0.0531
7.60 0.0274 0.0629 0.0551
7.62 0.0269 0.0655 0.0576
7.64 0.0268 0.0676 0.0605
7.66 0.0267 0.0692 0.0639
7.68 0.0268 0.0705 0.0676
7.70 0.0267 0.0717 0.0716
7.72 0.0268 0.0732 0.0759
7.74 0.0270 0.0752 0.0803
7.76 0.0277 0.0781 0.0847
7.78 0.0291 0.0820 0.0890
7.80 0.0315 0.0867 0.0930
7.82 0.0347 0.0920 0.0967
7.84 0.0387 0.0975 0.1003
7.86 0.0434 0.1026 0.1036
7.88 0.0486 0.1071 0.1071
7.90 0.0541 0.1107 0.1107
7.92 0.0596 0.1135 0.1146
7.94 0.0649 0.1159 0.1186
7.96 0.0698 0.1182 0.1227
7.98 0.0741 0.1208 0.1268
8.00 0.0777 0.1240 0.1310
8.02 0.0806 0.1279 0.1352
8.04 0.0832 0.1325 0.1395
8.06 0.0856 0.1377 0.1439
8.08 0.0884 0.1433 0.1486
8.10 0.0918 0.1492 0.1535
8.12 0.0960 0.1553 0.1587
8.14 0.1011 0.1615 0.1641
8.16 0.1070 0.1676 0.1696
8.18 0.1135 0.1734 0.1750
8.20 0.1202 0.1785 0.1803
8.22 0.1269 0.1830 0.1853
8.24 0.1332 0.1868 0.1898
8.26 0.1391 0.1900 0.1941
8.28 0.1447 0.1931 0.1980
8.30 0.1501 0.1964 0.2017
8.32 0.1557 0.2002 0.2056
8.34 0.1617 0.2050 0.2095
8.36 0.1680 0.2109 0.2136
8.38 0.1747 0.2179 0.2181
8.40 0.1815 0.2259 0.2232
8.42 0.1881 0.2348 0.2290
8.44 0.1946 0.2441 0.2358
8.46 0.2012 0.2534 0.2436
8.48 0.2079 0.2624 0.2522
8.50 0.2150 0.2709 0.2610
8.52 0.2224 0.2785 0.2697
8.54 0.2298 0.2852 0.2777
8.56 0.2368 0.2912 0.2851
8.58 0.2429 0.2966 0.2920
8.60 0.2481 0.3014 0.2986
8.62 0.2522 0.3059 0.3053
8.64 0.2556 0.3101 0.3123
8.66 0.2587 0.3139 0.3196
8.68 0.2622 0.3175 0.3270
8.70 0.2664 0.3211 0.3340
8.72 0.2722 0.3246 0.3405
8.74 0.2802 0.3283 0.3462
8.76 0.2908 0.3322 0.3512
8.78 0.3039 0.3363 0.3558
8.80 0.3191 0.3405 0.3601
8.82 0.3350 0.3450 0.3645
8.84 0.3501 0.3497 0.3688
8.86 0.3630 0.3545 0.3731
8.88 0.3727 0.3594 0.3770
8.90 0.3789 0.3644 0.3802
8.92 0.3820 0.3693 0.3826
8.94 0.3828 0.3740 0.3841
8.96 0.3824 0.3786 0.3851
8.98 0.3816 0.3826 0.3858
9.00 0.3811 0.3860 0.3867
9.02 0.3812 0.3884 0.3880
9.04 0.3818 0.3899 0.3900
9.06 0.3829 0.3906 0.3927
9.08 0.3841 0.3908 0.3960
9.10 0.3851 0.3909 0.3999
9.12 0.3859 0.3911 0.4043
9.14 0.3864 0.3918 0.4091
9.16 0.3868 0.3929 0.4143
9.18 0.3878 0.3947 0.4198
9.20 0.3899 0.3971 0.4255
9.22 0.3938 0.4004 0.4311
9.24 0.3996 0.4048 0.4363
9.26 0.4072 0.4104 0.4406
9.28 0.4161 0.4169 0.4438
9.30 0.4251 0.4241 0.4455
9.32 0.4335 0.4314 0.4459
9.34 0.4402 0.4384 0.4452
9.36 0.4448 0.4445 0.4438
9.38 0.4469 0.4494 0.4423
9.40 0.4467 0.4531 0.4413
9.42 0.4448 0.4555 0.4412
9.44 0.4417 0.4571 0.4424
9.46 0.4383 0.4581 0.4449
9.48 0.4350 0.4588 0.4486
9.50 0.4322 0.4595 0.4533
9.52 0.4300 0.4602 0.4587
9.54 0.4284 0.4611 0.4642
9.56 0.4273 0.4620 0.4694
9.58 0.4270 0.4633 0.4738
9.60 0.4279 0.4650 0.4771
9.62 0.4304 0.4673 0.4795
9.64 0.4348 0.4704 0.4813
9.66 0.4410 0.4742 0.4830
9.68 0.4485 0.4784 0.4853
9.70 0.4564 0.4829 0.4885
9.72 0.4637 0.4872 0.4927
9.74 0.4696 0.4912 0.4977
9.76 0.4732 0.4948 0.5030
9.78 0.4744 0.4979 0.5080
9.80 0.4729 0.5009 0.5124
9.82 0.4695 0.5040 0.5159
9.84 0.4650 0.5074 0.5188
9.86 0.4607 0.5114 0.5214
9.88 0.4577 0.5161 0.5240
9.90 0.4570 0.5215 0.5271
9.92 0.4590 0.5275 0.5308
9.94 0.4636 0.5339 0.5348
9.96 0.4705 0.5406 0.5389
9.98 0.4788 0.5471 0.5427
10.00 0.4879 0.5535 0.5460
10.02 0.4970 0.5595 0.5486
10.04 0.5055 0.5650 0.5509
10.06 0.5132 0.5702 0.5532
10.08 0.5201 0.5749 0.5561
10.10 0.5262 0.5795 0.5599
10.12 0.5316 0.5840 0.5647
10.14 0.5365 0.5886 0.5705
10.16 0.5409 0.5933 0.5767
10.18 0.5446 0.5981 0.5830
10.20 0.5474 0.6028 0.5887
10.22 0.5491 0.6075 0.5936
10.24 0.5498 0.6117 0.5974
10.26 0.5499 0.6154 0.6005
10.28 0.5499 0.6184 0.6033
10.30 0.5504 0.6209 0.6063
10.32 0.5518 0.6229 0.6101
10.34 0.5543 0.6251 0.6149
10.36 0.5573 0.6276 0.6209
10.38 0.5603 0.6307 0.6278
10.40 0.5627 0.6345 0.6353
10.42 0.5643 0.6386 0.6426
10.44 0.5657 0.6428 0.6493
10.46 0.5675 0.6465 0.6549
10.48 0.5706 0.6494 0.6591
10.50 0.5755 0.6514 0.6620
10.52 0.5824 0.6527 0.6636
10.54 0.5908 0.6535 0.6645
10.56 0.6000 0.6544 0.6650
10.58 0.6093 0.6555 0.6656
10.60 0.6176 0.6573 0.6667
10.62 0.6245 0.6598 0.6684
10.64 0.6297 0.6630 0.6708
10.66 0.6336 0.6668 0.6736
10.68 0.6365 0.6711 0.6766
10.70 0.6391 0.6759 0.6797
```

Each is summed from zero, a row standing for 0.01 eV on either side, and the table gives the photon energy by which the area reaches each value. Areas are used since the mesh leaves spikes in the curve itself.

| Area under ε₂ from zero (eV) | Reached at rest by (eV) | At 300 K, pattern 1 (eV) | At 300 K, pattern 2 (eV) | Shift (meV) |
| --- | --- | --- | --- | --- |
| 0.01 | 7.193 | 7.037 | 6.981 | −184 ± 28 |
| 0.03 | 7.882 | 7.577 | 7.543 | −322 ± 17 |
| 0.1 | 8.469 | 8.213 | 8.197 | −264 ± 8 |
| 0.3 | 9.110 | 8.926 | 8.909 | −192 ± 8 |
| 1 | 10.564 | 10.362 | 10.347 | −210 ± 8 |

The area in each window, in eV, shows how the motion changes the absorption there.

| Window (eV) | At rest | At 300 K |
| --- | --- | --- |
| 6.0 to 6.5 | 0.0000 | 0.0014 ± 0.0006 |
| 6.5 to 7.0 | 0.0050 | 0.0083 ± 0.0002 |
| 7.0 to 7.5 | 0.0133 | 0.0172 ± 0.0002 |
| 7.5 to 8.0 | 0.0194 | 0.0418 ± 0.0001 |
| 8.0 to 8.5 | 0.0688 | 0.0949 ± 0.0004 |
| 8.5 to 9.0 | 0.1514 | 0.1679 ± 0.0021 |
| 9.0 to 9.5 | 0.2054 | 0.2110 ± 0.0021 |
| 9.5 to 10.0 | 0.2269 | 0.2490 ± 0.0016 |
| 10.0 to 10.5 | 0.2720 | 0.3018 ± 0.0024 |

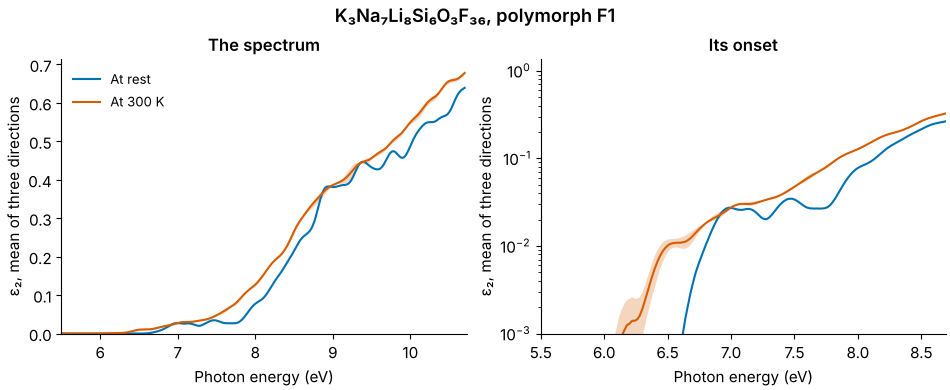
The imaginary part of the permittivity in a supercell of 126 atoms, at rest and displaced as at 300 K, on a linear and a logarithmic scale. The shading spans the two pairs of arrangements. Both curves have the same Gaussian smearing of 0.1 eV.

### Limits

The mesh's least gap at rest is 6.72 eV, against 6.55 eV at the wave vectors where the gap's shift is followed. A mesh this coarse can leave false peaks in either curve, and no finer one was tried.

The smallest areas can follow the smearing's tail and each arrangement's outermost levels, whose least gaps on the mesh are 6.31, 6.45, 6.47 and 6.15 eV. Those depend on the supercell's size, so these shifts aren't the gap's.

Electrons and holes don't interact, the gap is that of r²SCAN+rVV10, and spin–orbit coupling, thermal expansion and polar waves longer than the supercell are left out.

The bars are half the difference between two pairs of arrangements, and at least one in the last digit. They cover sampling alone, and two pairs can agree by chance.

The displacements are those of PET-MAD's harmonic phonons, and DFT's restoring work on them is 1.14 times the harmonic one.

### Wall time and hardware

VASP, r²SCAN+rVV10, self-consistent density and optical spectrum of a supercell of 126 atoms: 80 min of wall time in one run, on 60 virtual x86-64 CPUs of shared hosts, with one rank on each or on every other one
VASP, r²SCAN+rVV10, self-consistent density and optical spectrum of a supercell of 126 atoms: a median of 43 min of wall time each (32 to 62 over 4 runs, to the nearest minute), on 16 virtual x86-64 CPUs of shared hosts
